# The statistical mechanics of Zr2Ti2Mn3Fe2Sn3F44 (part 1 of 2)

The nominal charges in Zr2Ti2Mn3Fe2Sn3F44 are Zr +4, Ti +4, Mn +4, Fe +2, Sn +4 and F -1. This works out the orderings within each of its polymorphs, which polymorph is lowest at each temperature, and whether it would split into other compounds. These energies come from a learned interatomic potential, not from DFT, and are for static structures at zero pressure. Heights are in meV per atom above the lowest state that the search found. A structure is given by its space group, its conventional cell in Å and degrees, and one atom of each site, with its Wyckoff position and fractional coordinates. Wave vectors and meshes refer to the primitive cell that was calculated, which isn't always the one printed. An atom's neighbours are those within 1.2 times the distance of its nearest, with each distance scaled by the two atoms' covalent radii, and any within the sum of those radii.

## Exchanges

The energy in eV to exchange two atoms and relax, from the cheapest to the dearest exchange tried:
In S3, in a cell of 56 atoms: Ti with Mn, 0.28; Ti with Fe, 0.40 to 0.52; Ti with Zr, 0.77 to 1.48; Ti with Sn, 0.07 to 0.23; Mn with Fe, 0.33 to 0.42; Mn with Zr, 0.72 to 1.74; Mn with Sn, 0.09 to 1.03; Fe with Zr, 0.58 to 1.56; Fe with Sn, 0.72 to 0.97; Zr with Sn, 0.06 to 0.65.
In S9, in a cell of 56 atoms: Ti with Mn, 0.04 to 0.40; Ti with Fe, 0.33 to 0.67; Ti with Zr, 0.72 to 1.18; Ti with Sn, 0.00 to 0.24; Mn with Fe, 0.08 to 1.03; Mn with Zr, 0.90 to 1.63; Mn with Sn, 0.38 to 1.09; Fe with Zr, 0.76 to 1.32; Fe with Sn, 0.19 to 1.22; Zr with Sn, 0.08 to 0.75.
In S43, in a cell of 56 atoms: Ti with Mn, 0.06 to 2.12; Ti with Fe, 1.09 to 1.70; Ti with Zr, 0.83 to 1.09; Ti with Sn, 0.22 to 0.46; Mn with Fe, 0.09 to 1.62; Mn with Zr, 0.66 to 1.78; Mn with Sn, 0.19 to 1.12; Fe with Zr, 1.04 to 1.31; Fe with Sn, 0.34 to 0.87; Zr with Sn, 0.77 to 0.97.
In S3535, in a cell of 56 atoms: Ti with Mn, -0.62 to 1.85; Ti with Fe, 0.05 to 2.25; Ti with Zr, 0.30 to 0.68; Ti with Sn, -0.06 to 0.88; Mn with Fe, -0.82 to 1.27; Mn with Zr, -2.65 to 0.61; Mn with Sn, -0.27 to 1.20; Fe with Zr, -0.39 to 0.03; Fe with Sn, -0.19 to 1.11; Zr with Sn, -0.44 to 0.61.

## Framework F1

Framework F1 was taken from state S3. In its cell of 56 atoms, Ti, Mn, Fe, Zr and Sn share sites, which gives 1663200 arrangements. With the shared sites taken as alike it has space group P1, and 1 symmetry operations map the cell on itself. 2808 distinct ones were relaxed. A lattice cluster expansion proposed most of them, by importance sampling, but every energy is the potential's own. In 7 the atoms left the framework as they relaxed.

At 300 K, kT = 0.02585 eV. For F1, the 10 largest terms g exp(−ΔE/kT), with ΔE in eV for the cell of 56 atoms above its lowest ordering, and g the number of arrangements that an ordering stands for:
1 × exp(−0.0000/0.02585) = 1
1 × exp(−0.0239/0.02585) = 0.3974
1 × exp(−0.0571/0.02585) = 0.1098
1 × exp(−0.0574/0.02585) = 0.1086
2.132 × exp(−0.0902/0.02585) = 0.06519
1 × exp(−0.0735/0.02585) = 0.05818
1 × exp(−0.0780/0.02585) = 0.04903
1 × exp(−0.0906/0.02585) = 0.03005
3.948 × exp(−0.1266/0.02585) = 0.02953
0.7477 × exp(−0.0889/0.02585) = 0.02403
The other 2798 orderings add 0.108.
Z = 1.98, so F = −kT ln Z = -0.0177 eV for the cell, or -0.32 meV/atom. The mean ΔE is 0.0318 eV, so S = ln Z + ⟨ΔE⟩/kT = 0.683 + 1.228 = 1.911 k for the cell, against ln 1663200 = 14.324 k for a random arrangement.

The lowest ordering of F1:
P1; a 7.623, b 8.619, c 12.236, α 78.0, β 81.7, γ 64.6
Zr 0.890 0.755 0.415
Zr 0.354 0.743 0.388
Ti 0.071 0.138 0.727
Ti 0.819 0.639 0.733
Mn 0.656 0.306 0.077
Mn 0.572 0.147 0.710
Mn 0.321 0.640 0.718
Fe 0.108 0.247 0.403
Fe 0.613 0.244 0.394
Sn 0.158 0.308 0.070
Sn 0.875 0.818 0.076
Sn 0.422 0.800 0.096
F 0.678 0.306 0.937
F 0.297 0.602 0.861
F 0.086 0.222 0.561
F 0.835 0.146 0.698
F 0.869 0.770 0.238
F 0.943 0.385 0.733
F 0.878 0.213 0.398
F 0.072 0.553 0.083
F 0.834 0.631 0.571
F 0.582 0.172 0.551
F 0.145 0.806 0.089
F 0.434 0.832 0.939
F 0.050 0.097 0.871
F 0.256 0.997 0.421
F 0.578 0.638 0.728
F 0.083 0.869 0.320
F 0.701 0.878 0.712
F 0.415 0.893 0.237
F 0.816 0.070 0.102
F 0.693 0.012 0.365
F 0.618 0.746 0.408
F 0.877 0.345 0.070
F 0.186 0.342 0.914
F 0.815 0.598 0.878
F 0.964 0.492 0.385
F 0.314 0.140 0.714
F 0.714 0.660 0.115
F 0.449 0.398 0.697
F 0.639 0.305 0.231
F 0.504 0.532 0.055
F 0.546 0.478 0.415
F 0.348 0.277 0.382
F 0.589 0.957 0.058
F 0.919 0.841 0.920
F 0.564 0.113 0.852
F 0.929 0.878 0.517
F 0.064 0.639 0.707
F 0.125 0.265 0.233
F 0.188 0.906 0.709
F 0.392 0.637 0.237
F 0.218 0.063 0.076
F 0.351 0.704 0.560
F 0.184 0.602 0.444
F 0.430 0.268 0.097
Zr has 8 F at 1.93–2.18 Å; Ti has 6 F at 1.72–2.01 Å; Mn has 5 or 6 F at 1.70–1.99 Å (uncounted ones from 2.06); Fe has 6 F at 1.90–2.04 Å; Sn has 6 or 7 F at 1.86–2.18 Å (uncounted ones from 2.26).
Volume 12.66 Å³/atom. Energy 0.0 meV/atom.

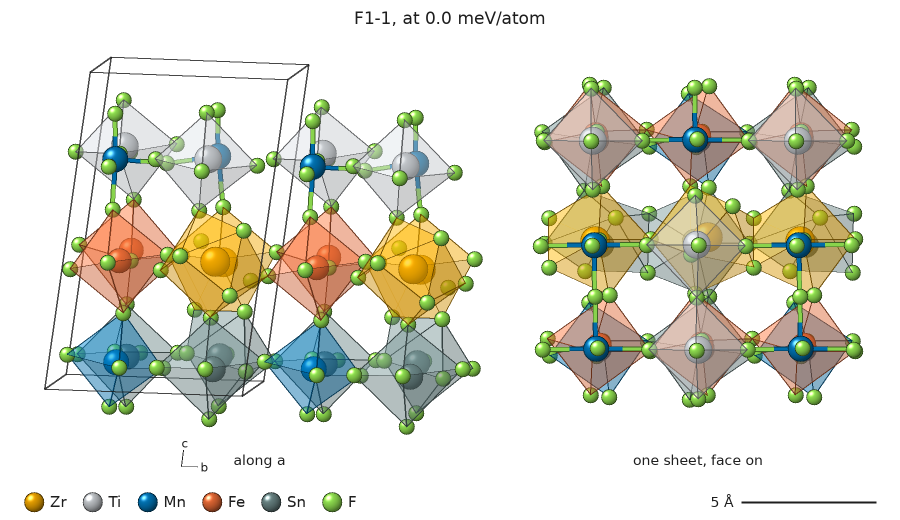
F1-1, at 0.0 meV/atom, seen along a (left) and as one sheet, face on (right), with its conventional cell outlined. Polyhedra are drawn round Zr, Ti, Mn, Fe and Sn where four to nine neighbours enclose it.

The special quasirandom structure of F1, relaxed:
P1; a 7.663, b 8.634, c 12.187, α 79.5, β 85.6, γ 64.9
Zr 0.241 0.667 0.655
Zr 0.434 0.804 0.087
Ti 0.147 0.316 0.074
Ti 0.756 0.645 0.736
Mn 0.654 0.303 0.082
Mn 0.644 0.212 0.398
Mn 0.400 0.793 0.362
Fe 0.063 0.153 0.708
Fe 0.126 0.240 0.400
Sn 0.556 0.155 0.710
Sn 0.926 0.726 0.433
Sn 0.890 0.812 0.085
F 0.684 0.317 0.940
F 0.293 0.566 0.806
F 0.026 0.236 0.547
F 0.818 0.131 0.727
F 0.882 0.774 0.245
F 0.895 0.418 0.713
F 0.894 0.185 0.381
F 0.081 0.549 0.099
F 0.771 0.713 0.572
F 0.658 0.127 0.552
F 0.158 0.808 0.104
F 0.418 0.835 0.931
F 0.105 0.120 0.850
F 0.280 0.995 0.430
F 0.521 0.665 0.698
F 0.136 0.769 0.354
F 0.632 0.901 0.730
F 0.403 0.935 0.235
F 0.828 0.061 0.105
F 0.733 0.979 0.384
F 0.685 0.709 0.392
F 0.899 0.336 0.105
F 0.114 0.389 0.933
F 0.748 0.603 0.878
F 0.027 0.487 0.387
F 0.308 0.176 0.661
F 0.731 0.663 0.109
F 0.468 0.402 0.651
F 0.616 0.278 0.249
F 0.496 0.544 0.072
F 0.581 0.414 0.427
F 0.392 0.239 0.409
F 0.597 0.954 0.058
F 0.920 0.837 0.929
F 0.479 0.169 0.858
F 0.007 0.850 0.537
F 0.976 0.687 0.731
F 0.154 0.260 0.246
F 0.180 0.913 0.682
F 0.459 0.645 0.257
F 0.226 0.082 0.064
F 0.397 0.680 0.508
F 0.138 0.547 0.554
F 0.400 0.275 0.090
Zr has 8 F at 1.87–2.25 Å; Ti has 6 F at 1.71–2.07 Å; Mn has 6 F at 1.70–2.13 Å; Fe has 5 or 6 F at 1.74–2.06 Å (uncounted ones from 2.11); Sn has 6 to 8 F at 1.86–2.27 Å.
Volume 12.82 Å³/atom. Energy +26.0 meV/atom.

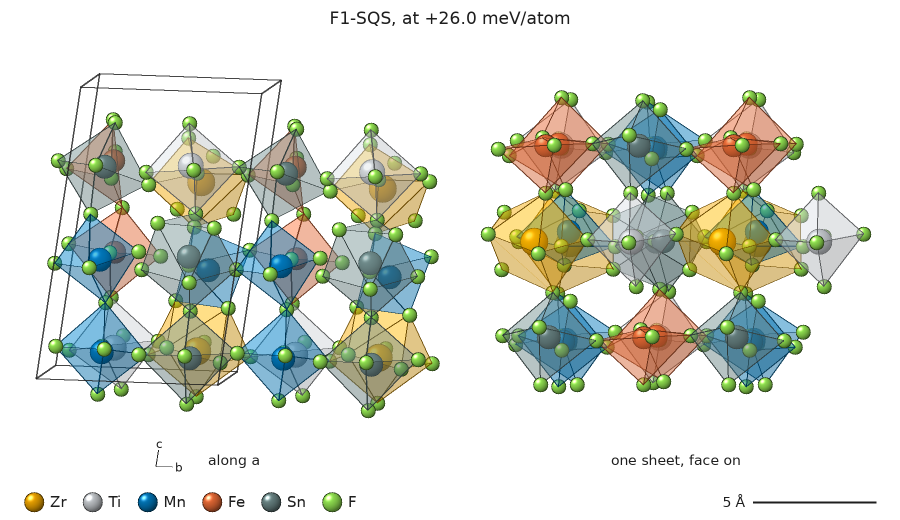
F1-SQS, at +26.0 meV/atom, seen along a (left) and as one sheet, face on (right), with its conventional cell outlined. Polyhedra are drawn round Zr, Ti, Mn, Fe and Sn.

## Framework F2

Framework F2 was taken from state S9. In its cell of 56 atoms, Ti, Mn, Fe, Zr and Sn share sites, which gives 1663200 arrangements. With the shared sites taken as alike it has space group P21, and 2 symmetry operations map the cell on itself. 1332 distinct ones were relaxed. A lattice cluster expansion proposed most of them, by importance sampling, but every energy is the potential's own. In 2 the atoms left the framework as they relaxed.

At 300 K, kT = 0.02585 eV. For F2, the 10 largest terms g exp(−ΔE/kT), with ΔE in eV for the cell of 56 atoms above its lowest ordering, and g the number of arrangements that an ordering stands for:
19.67 × exp(−0.0431/0.02585) = 3.711
2 × exp(−0.0000/0.02585) = 2
2 × exp(−0.0048/0.02585) = 1.66
2 × exp(−0.0306/0.02585) = 0.6129
12.1 × exp(−0.0861/0.02585) = 0.4332
2 × exp(−0.0432/0.02585) = 0.3756
2 × exp(−0.0447/0.02585) = 0.3543
42.55 × exp(−0.1373/0.02585) = 0.21
6.607 × exp(−0.0903/0.02585) = 0.2011
6.732 × exp(−0.0914/0.02585) = 0.1958
The other 1322 orderings add 4.35.
Z = 14.1, so F = −kT ln Z = -0.0684 eV for the cell, or -1.22 meV/atom. The mean ΔE is 0.0565 eV, so S = ln Z + ⟨ΔE⟩/kT = 2.646 + 2.187 = 4.834 k for the cell, against ln 1663200 = 14.324 k for a random arrangement.

The lowest ordering of F2:
P1; a 7.579, b 9.945, c 10.136, α 89.3, β 89.9, γ 68.4
Zr 0.847 0.141 0.378
Zr 0.481 0.355 0.886
Ti 0.448 0.916 0.643
Ti 0.911 0.012 0.000
Mn 0.943 0.434 0.863
Mn 0.382 0.074 0.369
Mn 0.875 0.587 0.131
Fe 0.920 0.485 0.495
Fe 0.412 0.005 0.006
Sn 0.984 0.842 0.586
Sn 0.347 0.648 0.098
Sn 0.419 0.485 0.499
F 0.436 0.000 0.186
F 0.939 0.498 0.315
F 0.428 0.808 0.006
F 0.385 0.203 0.981
F 0.902 0.490 0.691
F 0.404 0.991 0.812
F 0.897 0.685 0.513
F 0.936 0.291 0.491
F 0.307 0.251 0.316
F 0.762 0.305 0.265
F 0.288 0.776 0.240
F 0.791 0.760 0.191
F 0.027 0.255 0.820
F 0.562 0.204 0.762
F 0.035 0.741 0.747
F 0.534 0.733 0.688
F 0.639 0.057 0.373
F 0.128 0.583 0.122
F 0.701 0.438 0.868
F 0.626 0.581 0.136
F 0.185 0.433 0.852
F 0.699 0.912 0.640
F 0.132 0.074 0.355
F 0.200 0.916 0.635
F 0.073 0.824 0.024
F 0.938 0.009 0.829
F 0.444 0.467 0.692
F 0.595 0.286 0.487
F 0.245 0.686 0.525
F 0.383 0.511 0.314
F 0.881 0.043 0.187
F 0.733 0.207 0.985
F 0.877 0.063 0.575
F 0.355 0.107 0.571
F 0.465 0.884 0.455
F 0.977 0.894 0.401
F 0.455 0.422 0.080
F 0.969 0.397 0.042
F 0.853 0.620 0.923
F 0.358 0.597 0.911
F 0.693 0.959 0.990
F 0.194 0.430 0.524
F 0.132 0.063 0.019
F 0.641 0.545 0.491
Zr has 8 F at 1.89–2.30 Å; Ti has 6 F at 1.74–1.93 Å; Mn has 5 or 6 F at 1.72–2.03 Å (uncounted ones from 2.08); Fe has 6 F at 1.83–2.02 Å; Sn has 6 or 7 F at 1.87–2.12 Å.
Volume 12.69 Å³/atom. Energy +6.9 meV/atom.

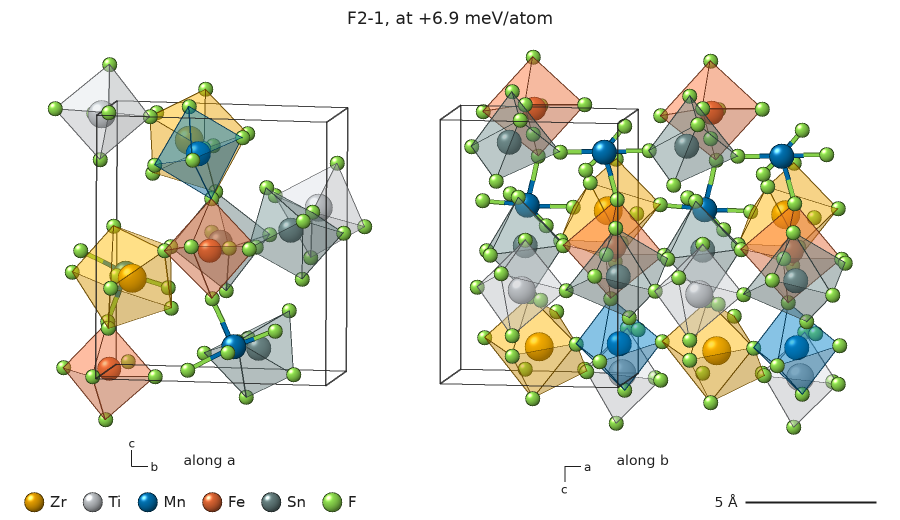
F2-1, at +6.9 meV/atom, seen along a (left) and along b (right), with its conventional cell outlined. Polyhedra are drawn round Zr, Ti, Mn, Fe and Sn where four to nine neighbours enclose it.

The special quasirandom structure of F2, relaxed:
P1; a 7.693, b 10.101, c 10.416, α 91.3, β 110.0, γ 90.8
Zr 0.836 0.092 0.358
Zr 0.900 0.486 0.493
Ti 0.929 0.019 0.002
Ti 0.962 0.646 0.080
Mn 0.394 0.374 0.929
Mn 0.784 0.411 0.816
Mn 0.017 0.907 0.686
Fe 0.365 0.123 0.412
Fe 0.427 0.015 0.999
Sn 0.462 0.645 0.088
Sn 0.456 0.868 0.596
Sn 0.397 0.488 0.491
F 0.433 0.820 0.010
F 0.416 0.686 0.501
F 0.271 0.001 0.818
F 0.573 0.025 0.184
F 0.377 0.297 0.508
F 0.430 0.209 0.991
F 0.556 0.502 0.679
F 0.256 0.488 0.305
F 0.523 0.689 0.273
F 0.062 0.714 0.243
F 0.077 0.771 0.789
F 0.524 0.795 0.771
F 0.297 0.186 0.246
F 0.794 0.224 0.221
F 0.724 0.254 0.744
F 0.317 0.327 0.760
F 0.712 0.659 0.078
F 0.711 0.868 0.599
F 0.120 0.105 0.416
F 0.191 0.857 0.585
F 0.624 0.131 0.431
F 0.639 0.386 0.932
F 0.194 0.646 0.048
F 0.173 0.377 0.938
F 0.911 0.992 0.818
F 0.942 0.191 0.997
F 0.920 0.287 0.478
F 0.854 0.516 0.306
F 0.912 0.443 0.695
F 0.885 0.666 0.544
F 0.921 0.819 0.001
F 0.948 0.007 0.179
F 0.967 0.476 0.100
F 0.484 0.451 0.113
F 0.385 0.558 0.898
F 0.848 0.585 0.884
F 0.834 0.902 0.362
F 0.371 0.926 0.402
F 0.454 0.061 0.615
F 0.953 0.054 0.580
F 0.663 0.014 0.955
F 0.619 0.455 0.444
F 0.192 0.001 0.043
F 0.184 0.508 0.555
Zr has 6 or 7 F at 1.89–2.29 Å; Ti has 6 F at 1.73–2.02 Å; Mn has 4 or 6 F at 1.71–2.03 Å (uncounted ones from 2.08); Fe has 6 F at 1.76–2.10 Å; Sn has 6 F at 1.86–2.04 Å.
Volume 13.57 Å³/atom. Energy +39.2 meV/atom.

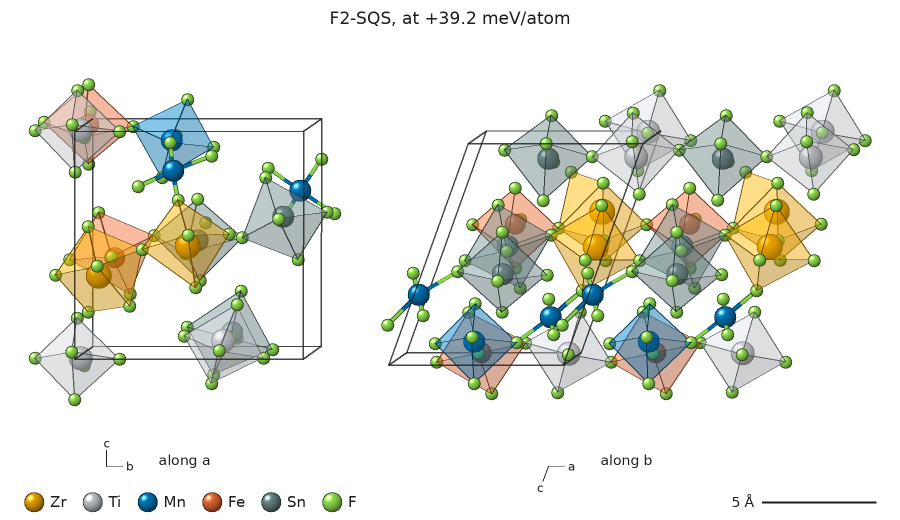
F2-SQS, at +39.2 meV/atom, seen along a (left) and along b (right), with its conventional cell outlined. Polyhedra are drawn round Zr, Ti, Mn, Fe and Sn where four to nine neighbours enclose it.

## Framework F3

Framework F3 was taken from state S43. In its cell of 56 atoms, Ti, Mn, Fe, Zr and Sn share sites, which gives 1663200 arrangements. With the shared sites taken as alike it has space group P1, and 1 symmetry operations map the cell on itself. 1218 distinct ones were relaxed. A lattice cluster expansion proposed most of them, by importance sampling, but every energy is the potential's own. In 65 the atoms left the framework as they relaxed.

At 300 K, kT = 0.02585 eV. For F3, the 10 largest terms g exp(−ΔE/kT), with ΔE in eV for the cell of 56 atoms above its lowest ordering, and g the number of arrangements that an ordering stands for:
1 × exp(−0.0000/0.02585) = 1
1 × exp(−0.0528/0.02585) = 0.1297
1 × exp(−0.0659/0.02585) = 0.07828
1 × exp(−0.0767/0.02585) = 0.05142
1 × exp(−0.1508/0.02585) = 0.002934
1 × exp(−0.1725/0.02585) = 0.001266
1 × exp(−0.1886/0.02585) = 0.0006785
1 × exp(−0.1889/0.02585) = 0.0006697
1 × exp(−0.1909/0.02585) = 0.0006208
1.035 × exp(−0.2073/0.02585) = 0.0003408
The other 1208 orderings add 0.0004434.
Z = 1.266, so F = −kT ln Z = -0.0061 eV for the cell, or -0.11 meV/atom. The mean ΔE is 0.0136 eV, so S = ln Z + ⟨ΔE⟩/kT = 0.236 + 0.524 = 0.760 k for the cell, against ln 1663200 = 14.324 k for a random arrangement.

At 900 K, kT = 0.07756 eV. For F3, the 10 largest terms g exp(−ΔE/kT), with ΔE in eV for the cell of 56 atoms above its lowest ordering, and g the number of arrangements that an ordering stands for:
1 × exp(−0.0000/0.07756) = 1
1 × exp(−0.0528/0.07756) = 0.5062
1 × exp(−0.0659/0.07756) = 0.4278
1 × exp(−0.0767/0.07756) = 0.3719
1 × exp(−0.1508/0.07756) = 0.1432
17.46 × exp(−0.3773/0.07756) = 0.1347
1 × exp(−0.1725/0.07756) = 0.1082
1 × exp(−0.1886/0.07756) = 0.08787
1 × exp(−0.1889/0.07756) = 0.08749
1 × exp(−0.1909/0.07756) = 0.08531
The other 1208 orderings add 0.9684.
Z = 3.921, so F = −kT ln Z = -0.1060 eV for the cell, or -1.89 meV/atom. The mean ΔE is 0.1535 eV, so S = ln Z + ⟨ΔE⟩/kT = 1.366 + 1.979 = 3.345 k for the cell, against ln 1663200 = 14.324 k for a random arrangement.

For F3 against temperature: the mean energy and the free energy of the arrangements (meV/atom above the lowest state, without vibrations), their entropy and heat capacity (k per atom), the lowest ordering's share, and the Warren–Cowley parameters of nearest shared sites (Ti-Mn, Ti-Fe, Ti-Zr, Ti-Sn, Mn-Fe, Mn-Zr, Mn-Sn, Fe-Zr, Fe-Sn, Zr-Sn), which are negative where unlike neighbours are commoner than by chance. Where the atoms' sizes differ much, that shell can miss the longer bonds, and since the parameters are normalised by the overall composition they can then pass their usual bounds. An ordering's symmetry copies count as arrangements here. A random arrangement's entropy is 0.256 k per atom.
100 K: E +4.5, F +4.5, S 0.000, C 0.002, lowest 100%, α 0.55 -0.33 1.00 -1.22 0.11 -0.78 -0.48 -1.00 -0.78 0.55
200 K: E +4.6, F +4.5, S 0.006, C 0.016, lowest 93%, α 0.50 -0.31 1.00 -1.16 0.08 -0.74 -0.47 -0.99 -0.76 0.52
300 K: E +4.8, F +4.4, S 0.014, C 0.021, lowest 79%, α 0.43 -0.27 1.00 -1.08 0.04 -0.70 -0.44 -0.97 -0.75 0.46
450 K: E +5.1, F +4.2, S 0.023, C 0.028, lowest 61%, α 0.35 -0.20 0.96 -0.97 -0.03 -0.66 -0.41 -0.90 -0.75 0.39
600 K: E +5.5, F +3.8, S 0.033, C 0.044, lowest 46%, α 0.31 -0.16 0.88 -0.86 -0.08 -0.60 -0.39 -0.80 -0.76 0.33; 3.4% rests on samples worth 8 independent ones
750 K: E +6.2, F +3.3, S 0.045, C 0.067, lowest 35%, α 0.27 -0.12 0.76 -0.73 -0.11 -0.53 -0.38 -0.70 -0.76 0.26; 10% rests on samples worth 11 independent ones
900 K: E +7.3, F +2.6, S 0.060, C 0.091, lowest 26%, α 0.23 -0.09 0.63 -0.60 -0.13 -0.44 -0.37 -0.59 -0.74 0.18; 20% rests on samples worth 14 independent ones
1050 K: E +8.6, F +1.7, S 0.076, C 0.118, lowest 18%, α 0.19 -0.06 0.50 -0.48 -0.14 -0.35 -0.35 -0.49 -0.71 0.11; 32% rests on samples worth 19 independent ones
1200 K: E +10.3, F +0.7, S 0.093, C 0.146, lowest 12%, α 0.15 -0.04 0.40 -0.38 -0.15 -0.27 -0.32 -0.41 -0.67 0.04; 45% rests on samples worth 26 independent ones
1500 K: E +14.6, F -2.2, S 0.130, C 0.177, lowest 5.4%, α 0.08 -0.02 0.24 -0.23 -0.18 -0.14 -0.25 -0.29 -0.56 -0.03; 67% rests on samples worth 49 independent ones
1800 K: E +19.0, F -6.0, S 0.161, C 0.157, lowest 2.2%, α 0.03 -0.02 0.14 -0.15 -0.18 -0.04 -0.20 -0.25 -0.48 -0.04; 82% rests on samples worth 62 independent ones

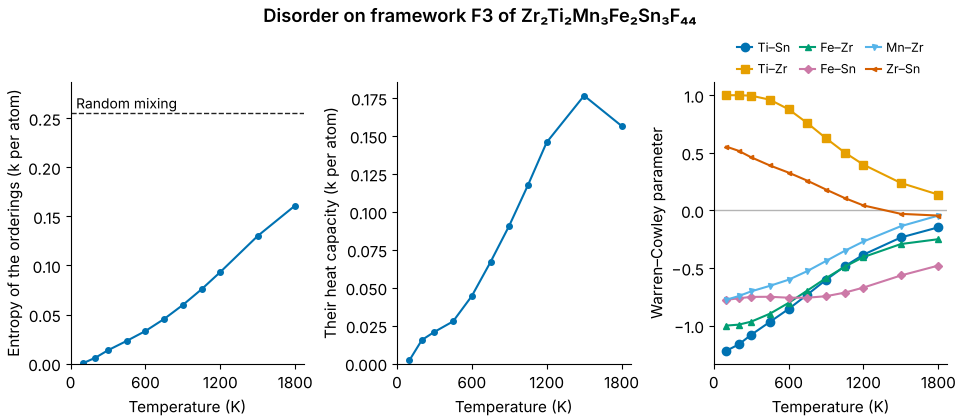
The orderings of framework F3 in equilibrium, without vibrations. Their entropy is 0.014 k per atom at 300 K and 0.060 at 900 K, against 0.256 for random mixing. A negative Warren–Cowley parameter means that unlike neighbours are commoner than by chance (the 6 largest of 10 pairs are shown).

The lowest ordering of F3:
P1; a 5.249, b 9.729, c 14.863, α 95.5, β 97.7, γ 99.1
Zr 0.659 0.369 0.127
Zr 0.569 0.790 0.175
Ti 0.874 0.748 0.687
Ti 0.815 0.225 0.802
Mn 0.078 0.032 0.498
Mn 0.092 0.071 0.111
Mn 0.249 0.517 0.315
Fe 0.793 0.517 0.477
Fe 0.157 0.533 0.971
Sn 0.566 0.144 0.335
Sn 0.704 0.798 0.927
Sn 0.296 0.386 0.643
F 0.000 0.298 0.698
F 0.788 0.985 0.145
F 0.083 0.149 0.840
F 0.236 0.135 0.255
F 0.738 0.823 0.800
F 0.989 0.459 0.211
F 0.017 0.413 0.863
F 0.902 0.135 0.409
F 0.922 0.224 0.091
F 0.632 0.334 0.403
F 0.635 0.082 0.729
F 0.568 0.452 0.568
F 0.734 0.221 0.237
F 0.866 0.456 0.029
F 0.647 0.218 0.897
F 0.542 0.336 0.739
F 0.370 0.065 0.427
F 0.445 0.397 0.228
F 0.280 0.206 0.568
F 0.362 0.407 0.026
F 0.038 0.414 0.537
F 0.398 0.178 0.087
F 0.613 0.808 0.629
F 0.639 0.580 0.151
F 0.418 0.890 0.937
F 0.984 0.588 0.392
F 0.821 0.585 0.729
F 0.896 0.794 0.247
F 0.956 0.968 0.977
F 0.506 0.588 0.420
F 0.965 0.674 0.918
F 0.920 0.882 0.431
F 0.302 0.569 0.697
F 0.836 0.046 0.563
F 0.357 0.683 0.263
F 0.740 0.760 0.056
F 0.448 0.615 0.910
F 0.171 0.854 0.729
F 0.158 0.363 0.361
F 0.560 0.949 0.286
F 0.942 0.670 0.571
F 0.274 0.924 0.131
F 0.252 0.944 0.570
F 0.264 0.672 0.074
Zr has 8 F at 1.88–2.32 Å; Ti has 5 or 6 F at 1.73–2.11 Å, not counting any longer bonds; Mn has 5 or 6 F at 1.70–2.17 Å (uncounted ones from 2.14); Fe has 6 F at 1.84–2.00 Å; Sn has 6 F at 1.88–2.02 Å.
Volume 13.17 Å³/atom. Energy +4.5 meV/atom.

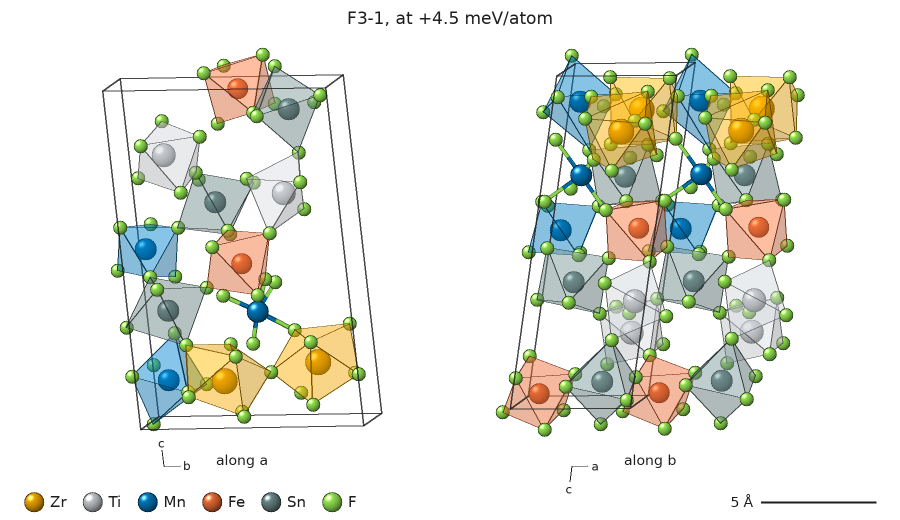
F3-1, at +4.5 meV/atom, seen along a (left) and along b (right), with its conventional cell outlined. Polyhedra are drawn round Zr, Ti, Mn, Fe and Sn where four to nine neighbours enclose it.

The special quasirandom structure of F3, relaxed:
P1; a 5.407, b 9.997, c 14.105, α 81.1, β 81.9, γ 82.3
Zr 0.635 0.926 0.310
Zr 0.233 0.519 0.313
Ti 0.067 0.004 0.508
Ti 0.508 0.762 0.814
Mn 0.671 0.541 0.485
Mn 0.000 0.184 0.916
Mn 0.107 0.648 0.645
Fe 0.810 0.544 0.112
Fe 0.407 0.417 0.957
Sn 0.784 0.254 0.678
Sn 0.121 0.200 0.179
Sn 0.994 0.887 0.092
F 0.309 0.728 0.707
F 0.211 0.016 0.127
F 0.222 0.821 0.876
F 0.969 0.833 0.241
F 0.958 0.146 0.788
F 0.493 0.558 0.197
F 0.440 0.567 0.861
F 0.334 0.918 0.417
F 0.285 0.767 0.067
F 0.697 0.698 0.402
F 0.585 0.911 0.741
F 0.918 0.583 0.571
F 0.480 0.805 0.254
F 0.640 0.494 0.020
F 0.705 0.751 0.903
F 0.838 0.673 0.733
F 0.820 0.946 0.425
F 0.971 0.581 0.220
F 0.013 0.823 0.577
F 0.128 0.512 0.038
F 0.380 0.632 0.549
F 0.790 0.740 0.081
F 0.088 0.282 0.598
F 0.847 0.359 0.181
F 0.296 0.096 0.923
F 0.508 0.443 0.390
F 0.743 0.411 0.741
F 0.868 0.106 0.268
F 0.889 0.995 0.975
F 0.957 0.450 0.415
F 0.673 0.282 0.920
F 0.070 0.156 0.428
F 0.206 0.492 0.703
F 0.307 0.015 0.575
F 0.228 0.331 0.261
F 0.952 0.210 0.059
F 0.160 0.354 0.901
F 0.472 0.194 0.725
F 0.189 0.671 0.379
F 0.372 0.090 0.266
F 0.620 0.382 0.564
F 0.697 0.993 0.151
F 0.818 0.085 0.595
F 0.382 0.277 0.084
Zr has 6 or 7 F at 1.88–2.29 Å; Ti has 6 F at 1.73–2.14 Å; Mn has 5 or 6 F at 1.70–2.12 Å (uncounted ones from 2.08); Fe has 6 F at 1.86–2.09 Å; Sn has 6 or 7 F at 1.87–2.17 Å.
Volume 13.23 Å³/atom. Energy +31.3 meV/atom.

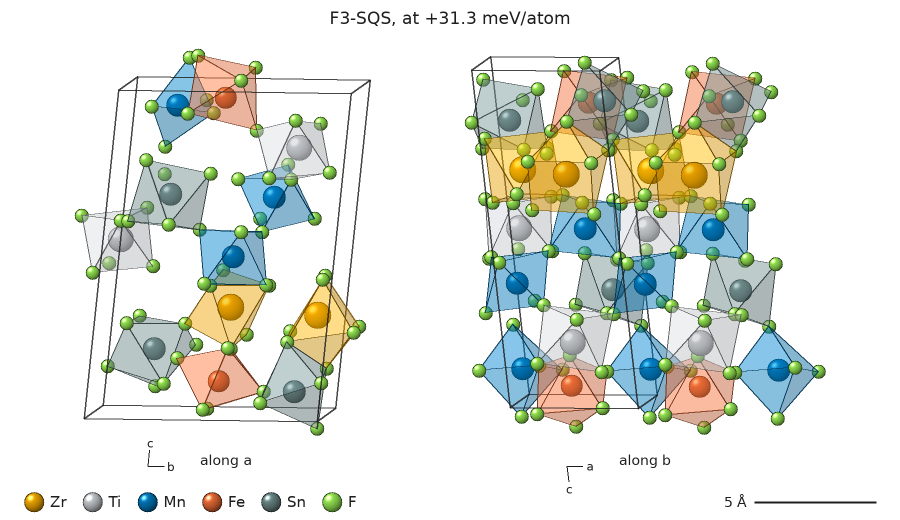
F3-SQS, at +31.3 meV/atom, seen along a (left) and along b (right), with its conventional cell outlined. Polyhedra are drawn round Zr, Ti, Mn, Fe and Sn.
